# The search for the structures of Ce2Zn3Te4F6

The nominal charges in Ce2Zn3Te4F6 are Ce +4, Zn +2, Te -2 and F -1. A search relaxed 42054 starts, in cells of up to 60 atoms, and found 5162 distinct states, numbered from the lowest. These energies come from a learned interatomic potential, not from DFT, and are for static structures at zero pressure. They are in meV per atom above the lowest state. A structure is given by its space group, its conventional cell in Å and degrees, and one atom of each site, with its Wyckoff position and fractional coordinates. Wave vectors and meshes refer to the primitive cell that was calculated, which isn't always the one printed. An atom's neighbours are those within 1.2 times the distance of its nearest, with each distance scaled by the two atoms' covalent radii, and any within the sum of those radii.

## The course of the search

Of the states, 1 lies within 5 meV/atom of the lowest, 8 within 10, 113 within 25, 1154 within 50 and 3477 within 100. After the first search, 3 more lineages each began from starts of their own, and then all were merged. Before the merger the first search ended at +16.0 meV/atom, and the others at +25.5, +31.8 and +31.3. No start reached the lowest state directly: it came from changing or reordering another, so a lower state may well exist. Within 50 meV/atom of it, starts reached 1154 states, 737 of them only once and 74 twice. By the Chao1 estimate about 3616 more in that range were missed.

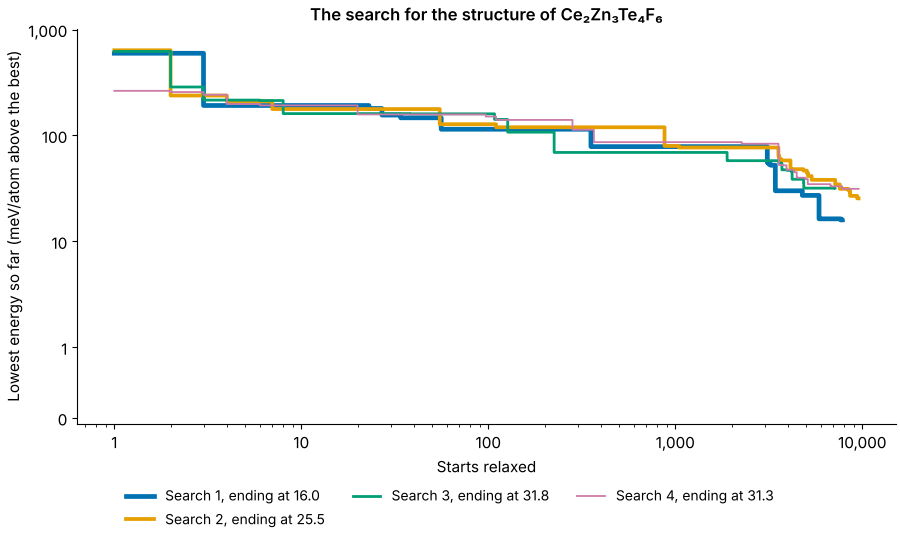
The lowest energy against the number of starts in 4 independent searches, which ended at 16.0, 25.5, 31.8 and 31.3 meV/atom above the lowest state. They were then merged, and 7,920 more starts, not shown, lowered it by 16.0 meV/atom. The energy axis is linear up to 1 meV/atom and logarithmic above.

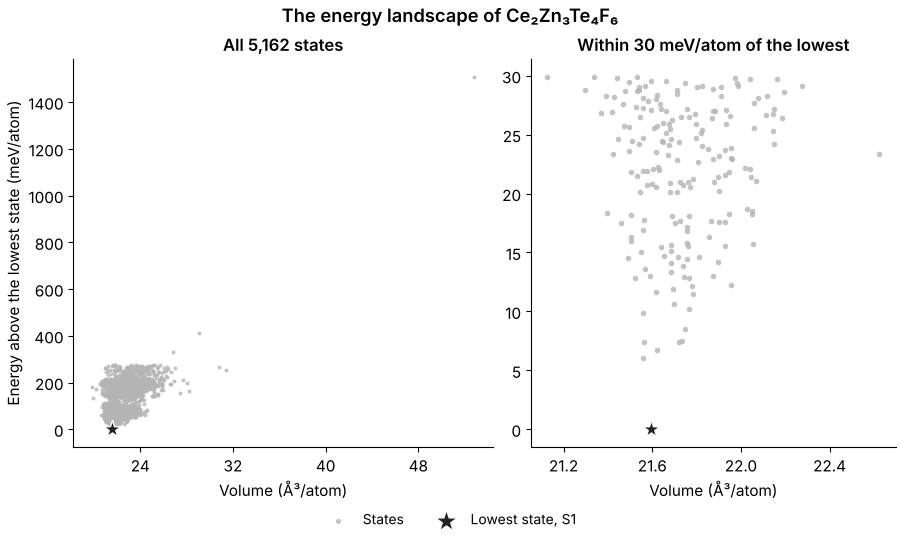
The energy and volume of the 5,162 states that the search relaxed fully, of which 188 lie within 30 meV/atom of the lowest. The lowest, S1, has space group P21 and 21.60 Å³/atom. Only the lower starts were followed to the end, so high states are under-counted.

## The low-lying structures

S1, with 60 atoms in the cell that was calculated:
P21; a 13.080, b 7.264, c 14.843, α 90.0, β 113.3, γ 90.0
Ce 2a 0.041 0.588 0.327
Ce 2a 0.023 0.090 0.196
Ce 2a 0.992 0.089 0.937
Ce 2a 0.983 0.590 0.556
Zn 2a 0.319 0.468 0.280
Zn 2a 0.305 0.460 0.562
Zn 2a 0.397 0.970 0.190
Zn 2a 0.400 0.999 0.473
Zn 2a 0.612 0.603 0.227
Zn 2a 0.431 0.401 0.018
Te 2a 0.688 0.899 0.171
Te 2a 0.607 0.127 0.547
Te 2a 0.650 0.377 0.099
Te 2a 0.608 0.113 0.844
Te 2a 0.403 0.625 0.733
Te 2a 0.293 0.123 0.017
Te 2a 0.297 0.115 0.292
Te 2a 0.709 0.607 0.421
F 2a 0.044 0.908 0.822
F 2a 0.910 0.102 0.281
F 2a 0.920 0.399 0.916
F 2a 0.948 0.405 0.409
F 2a 0.952 0.773 0.410
F 2a 0.962 0.771 0.181
F 2a 0.079 0.279 0.083
F 2a 0.154 0.571 0.230
F 2a 0.898 0.779 0.648
F 2a 0.143 0.569 0.504
F 2a 0.892 0.087 0.035
F 2a 0.900 0.401 0.649
Ce has 8 or 9 Te/F at 2.27–3.35 Å; Zn has 4 Te/F at 2.10–2.77 Å; Te–Te contacts of 2.74–2.78 Å.
Volume 21.60 Å³/atom. Energy 0.0 meV/atom.
By those neighbours, the Ce polyhedra share edges and faces with one another and form sheets; the Zn polyhedra share corners and edges with one another and form sheets. All the bonds between cations and anions together form a three-dimensional network.

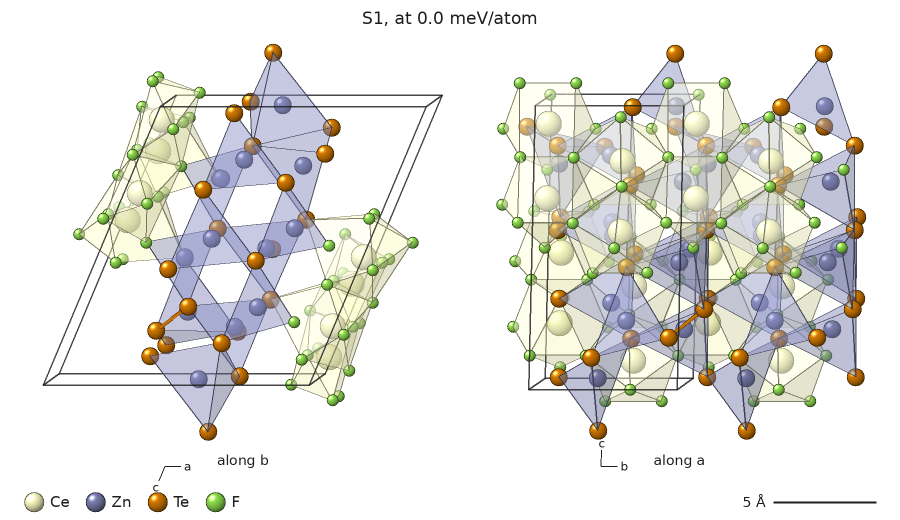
S1, at 0.0 meV/atom, seen along b (left) and along a (right), with its conventional cell outlined. Polyhedra are drawn round Ce and Zn.

S2, with 60 atoms in the cell that was calculated:
P1; a 7.200, b 13.225, c 14.870, α 66.0, β 89.8, γ 89.8
Ce 0.085 0.022 0.686
Ce 0.589 0.033 0.807
Ce 0.591 0.009 0.065
Ce 0.087 0.972 0.453
Ce 0.093 0.977 0.201
Ce 0.587 0.954 0.335
Ce 0.586 0.004 0.568
Ce 0.088 0.039 0.935
Zn 0.967 0.321 0.708
Zn 0.960 0.295 0.438
Zn 0.484 0.409 0.800
Zn 0.500 0.401 0.516
Zn 0.985 0.595 0.736
Zn 0.466 0.687 0.581
Zn 0.102 0.595 0.142
Zn 0.940 0.400 0.991
Zn 0.599 0.391 0.217
Zn 0.433 0.601 0.917
Zn 0.997 0.600 0.447
Zn 0.456 0.689 0.293
Te 0.123 0.715 0.825
Te 0.624 0.607 0.462
Te 0.897 0.605 0.984
Te 0.639 0.603 0.186
Te 0.137 0.382 0.267
Te 0.625 0.292 0.976
Te 0.610 0.304 0.699
Te 0.126 0.395 0.535
Te 0.102 0.702 0.264
Te 0.393 0.703 0.036
Te 0.109 0.699 0.558
Te 0.615 0.610 0.756
Te 0.115 0.392 0.833
Te 0.605 0.285 0.418
Te 0.395 0.396 0.058
Te 0.892 0.290 0.182
F 0.409 0.048 0.186
F 0.582 0.904 0.737
F 0.904 0.938 0.080
F 0.899 0.933 0.603
F 0.270 0.936 0.601
F 0.271 0.968 0.834
F 0.403 0.041 0.421
F 0.906 0.964 0.835
F 0.779 0.105 0.914
F 0.072 0.159 0.760
F 0.280 0.890 0.356
F 0.403 0.098 0.914
F 0.777 0.091 0.654
F 0.280 0.940 0.079
F 0.065 0.130 0.507
F 0.613 0.913 0.968
F 0.567 0.851 0.231
F 0.902 0.895 0.355
F 0.087 0.122 0.044
F 0.773 0.040 0.188
F 0.772 0.037 0.421
F 0.109 0.082 0.292
F 0.393 0.093 0.653
F 0.569 0.849 0.514
Ce has 8 or 9 Te/F at 2.25–3.47 Å; Zn has 3 or 4 Te/F at 2.09–2.76 Å (uncounted ones from 2.14); Te–Te contacts of 2.73–2.75 Å.
Volume 21.56 Å³/atom. Energy +6.1 meV/atom.
By those neighbours, the Ce polyhedra share edges and faces with one another and form sheets; the Zn polyhedra share corners with one another and form sheets. All the bonds between cations and anions together form a three-dimensional network.

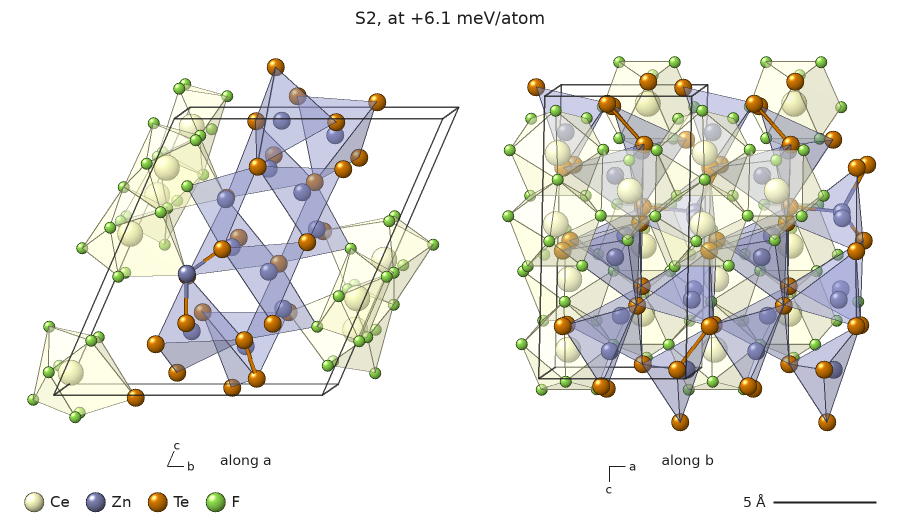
S2, at +6.1 meV/atom, seen along a (left) and along b (right), with its conventional cell outlined. Polyhedra are drawn round Ce and Zn where four to nine neighbours enclose it.

S3, with 60 atoms in the cell that was calculated:
P1; a 7.261, b 13.158, c 14.824, α 66.3, β 89.7, γ 89.6
Ce 0.086 0.985 0.318
Ce 0.588 0.978 0.196
Ce 0.587 0.002 0.940
Ce 0.086 0.021 0.558
Ce 0.087 0.021 0.806
Ce 0.587 0.046 0.673
Ce 0.587 0.991 0.442
Ce 0.088 0.976 0.068
Zn 0.992 0.684 0.286
Zn 0.971 0.708 0.562
Zn 0.481 0.622 0.182
Zn 0.512 0.603 0.478
Zn 0.033 0.424 0.253
Zn 0.486 0.310 0.430
Zn 0.965 0.425 0.782
Zn 0.891 0.467 0.989
Zn 0.610 0.627 0.775
Zn 0.403 0.468 0.980
Zn 0.018 0.403 0.541
Zn 0.487 0.320 0.720
Te 0.152 0.266 0.203
Te 0.644 0.396 0.545
Te 0.641 0.347 0.109
Te 0.627 0.402 0.839
Te 0.138 0.610 0.733
Te 0.649 0.722 0.010
Te 0.634 0.703 0.298
Te 0.141 0.609 0.463
Te 0.132 0.294 0.722
Te 0.148 0.320 0.001
Te 0.132 0.298 0.435
Te 0.655 0.422 0.258
Te 0.127 0.626 0.151
Te 0.617 0.716 0.581
Te 0.386 0.682 0.895
Te 0.911 0.669 0.860
F 0.407 0.959 0.820
F 0.584 0.098 0.277
F 0.900 0.073 0.921
F 0.899 0.065 0.411
F 0.272 0.057 0.414
F 0.270 0.041 0.171
F 0.404 0.954 0.592
F 0.903 0.047 0.169
F 0.777 0.915 0.088
F 0.076 0.851 0.241
F 0.274 0.102 0.651
F 0.401 0.912 0.089
F 0.781 0.914 0.349
F 0.275 0.071 0.923
F 0.069 0.869 0.499
F 0.584 0.105 0.034
F 0.575 0.155 0.772
F 0.900 0.105 0.650
F 0.087 0.885 0.964
F 0.769 0.963 0.817
F 0.770 0.956 0.591
F 0.088 0.907 0.721
F 0.395 0.911 0.349
F 0.576 0.149 0.494
Ce has 8 or 9 Te/F at 2.28–3.43 Å; Zn has 3 or 4 Te/F at 2.05–3.02 Å; Te–Te contacts of 2.76–2.82 Å.
Volume 21.62 Å³/atom. Energy +6.8 meV/atom.
By those neighbours, the Ce polyhedra share edges and faces with one another and form sheets; the Zn polyhedra share corners and edges with one another and form chains. All the bonds between cations and anions together form a three-dimensional network.

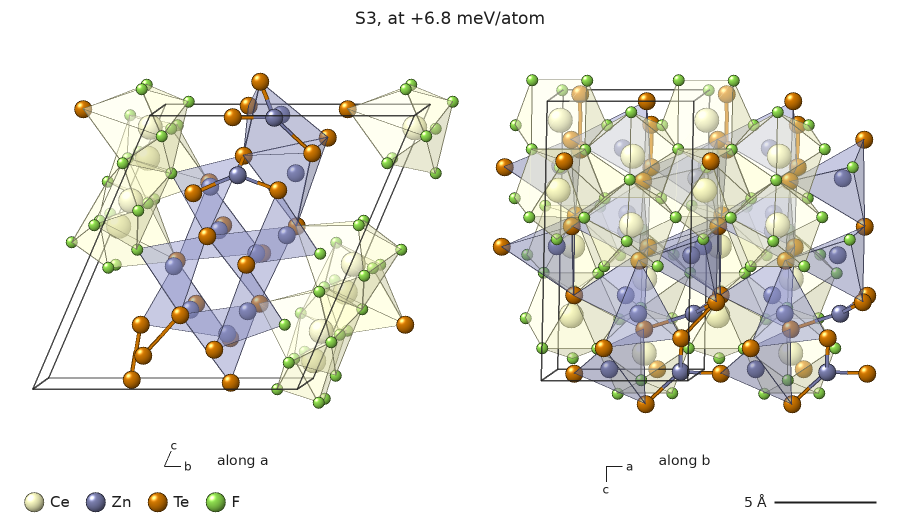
S3, at +6.8 meV/atom, seen along a (left) and along b (right), with its conventional cell outlined. Polyhedra are drawn round Ce and Zn where four to nine neighbours enclose it.

S4, with 60 atoms in the cell that was calculated:
P1; a 7.258, b 13.099, c 14.809, α 66.8, β 89.8, γ 89.5
Ce 0.088 0.018 0.685
Ce 0.591 0.019 0.809
Ce 0.591 0.991 0.067
Ce 0.090 0.981 0.446
Ce 0.092 0.976 0.199
Ce 0.590 0.959 0.330
Ce 0.589 0.010 0.563
Ce 0.091 0.014 0.940
Zn 0.966 0.313 0.723
Zn 0.966 0.297 0.443
Zn 0.467 0.392 0.820
Zn 0.500 0.397 0.530
Zn 0.013 0.593 0.743
Zn 0.471 0.698 0.570
Zn 0.982 0.599 0.174
Zn 0.868 0.435 0.980
Zn 0.606 0.379 0.234
Zn 0.416 0.554 0.032
Zn 0.007 0.596 0.458
Zn 0.478 0.681 0.287
Te 0.160 0.736 0.804
Te 0.633 0.603 0.462
Te 0.692 0.630 0.911
Te 0.626 0.599 0.169
Te 0.126 0.397 0.268
Te 0.617 0.280 0.991
Te 0.610 0.295 0.712
Te 0.128 0.390 0.549
Te 0.122 0.701 0.278
Te 0.163 0.706 0.001
Te 0.118 0.706 0.563
Te 0.637 0.590 0.743
Te 0.104 0.388 0.850
Te 0.611 0.285 0.427
Te 0.375 0.336 0.110
Te 0.900 0.311 0.168
F 0.409 0.042 0.182
F 0.591 0.900 0.728
F 0.904 0.921 0.086
F 0.902 0.938 0.593
F 0.276 0.944 0.590
F 0.275 0.963 0.829
F 0.406 0.049 0.413
F 0.907 0.953 0.834
F 0.778 0.081 0.920
F 0.068 0.151 0.769
F 0.282 0.896 0.354
F 0.403 0.082 0.920
F 0.780 0.089 0.656
F 0.281 0.924 0.086
F 0.068 0.135 0.505
F 0.592 0.890 0.970
F 0.577 0.844 0.235
F 0.904 0.898 0.353
F 0.086 0.111 0.041
F 0.772 0.037 0.184
F 0.772 0.046 0.414
F 0.102 0.090 0.284
F 0.396 0.090 0.654
F 0.576 0.854 0.508
Ce has 8 or 9 Te/F at 2.26–3.51 Å; Zn has 4 Te/F at 2.03–2.82 Å; Te–Te contacts of 2.75–2.79 Å.
Volume 21.56 Å³/atom. Energy +7.4 meV/atom.
By those neighbours, the Ce polyhedra share edges and faces with one another and form sheets; the Zn polyhedra share corners and edges with one another and form sheets. All the bonds between cations and anions together form a three-dimensional network.

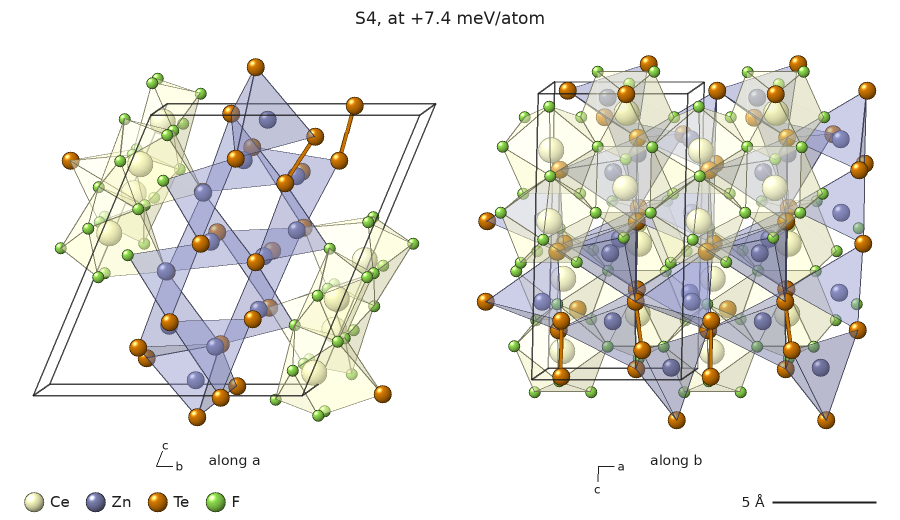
S4, at +7.4 meV/atom, seen along a (left) and along b (right), with its conventional cell outlined. Polyhedra are drawn round Ce and Zn.

S5, with 60 atoms in the cell that was calculated:
P1; a 7.309, b 13.162, c 14.815, α 66.1, β 89.8, γ 89.7
Ce 0.587 0.457 0.885
Ce 0.087 0.476 0.753
Ce 0.089 0.507 0.495
Ce 0.584 0.509 0.117
Ce 0.586 0.519 0.362
Ce 0.087 0.538 0.230
Ce 0.087 0.482 0.001
Ce 0.589 0.490 0.621
Zn 0.213 0.805 0.991
Zn 0.472 0.187 0.124
Zn 0.482 0.183 0.837
Zn 0.017 0.105 0.024
Zn 0.563 0.897 0.777
Zn 0.281 0.923 0.527
Zn 0.698 0.886 0.368
Zn 0.995 0.100 0.739
Zn 0.033 0.101 0.320
Zn 0.698 0.064 0.552
Zn 0.668 0.891 0.081
Zn 0.207 0.817 0.275
Te 0.277 0.820 0.721
Te 0.561 0.788 0.973
Te 0.784 0.850 0.647
Te 0.059 0.883 0.402
Te 0.640 0.102 0.293
Te 0.163 0.209 0.568
Te 0.131 0.200 0.843
Te 0.645 0.112 0.008
Te 0.556 0.793 0.262
Te 0.549 0.778 0.540
Te 0.040 0.883 0.104
Te 0.026 0.881 0.827
Te 0.634 0.112 0.712
Te 0.122 0.205 0.135
Te 0.919 0.209 0.427
Te 0.407 0.128 0.438
F 0.907 0.467 0.378
F 0.072 0.590 0.837
F 0.398 0.576 0.473
F 0.107 0.639 0.053
F 0.402 0.547 0.967
F 0.767 0.538 0.737
F 0.767 0.544 0.970
F 0.404 0.539 0.739
F 0.280 0.423 0.642
F 0.577 0.345 0.788
F 0.772 0.595 0.205
F 0.901 0.419 0.642
F 0.274 0.399 0.910
F 0.776 0.578 0.474
F 0.270 0.443 0.151
F 0.087 0.608 0.592
F 0.108 0.653 0.326
F 0.399 0.595 0.205
F 0.591 0.389 0.524
F 0.269 0.456 0.377
F 0.569 0.352 0.063
F 0.587 0.400 0.282
F 0.899 0.396 0.910
F 0.905 0.447 0.148
Ce has 8 or 9 Te/F at 2.27–3.49 Å; Zn has 3 or 4 Te/F at 2.08–2.90 Å (uncounted ones from 2.15); Te–Te contacts of 2.73–3.11 Å.
Volume 21.72 Å³/atom. Energy +7.4 meV/atom.
By those neighbours, the Ce polyhedra share edges and faces with one another and form sheets; the Zn polyhedra share corners and edges with one another and form sheets. All the bonds between cations and anions together form a three-dimensional network.

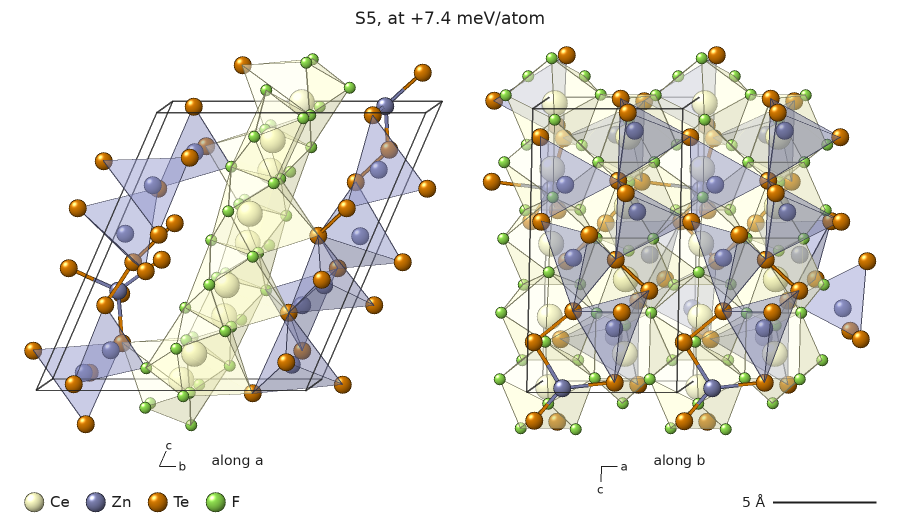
S5, at +7.4 meV/atom, seen along a (left) and along b (right), with its conventional cell outlined. Polyhedra are drawn round Ce and Zn where four to nine neighbours enclose it.

S6, with 60 atoms in the cell that was calculated:
P1; a 7.279, b 13.134, c 14.844, α 113.2, β 90.4, γ 90.4
Ce 0.413 0.547 0.896
Ce 0.911 0.526 0.763
Ce 0.913 0.495 0.504
Ce 0.411 0.486 0.123
Ce 0.411 0.482 0.372
Ce 0.913 0.465 0.241
Ce 0.910 0.526 0.013
Ce 0.413 0.511 0.630
Zn 0.538 0.821 0.847
Zn 0.544 0.810 0.131
Zn 0.048 0.888 0.752
Zn 0.004 0.904 0.039
Zn 0.415 0.115 0.798
Zn 0.801 0.209 0.000
Zn 0.540 0.111 0.380
Zn 0.611 0.931 0.583
Zn 0.904 0.895 0.342
Zn 0.112 0.084 0.555
Zn 0.499 0.097 0.099
Zn 0.036 0.189 0.290
Te 0.128 0.200 0.746
Te 0.872 0.107 0.117
Te 0.643 0.148 0.669
Te 0.896 0.114 0.413
Te 0.384 0.911 0.302
Te 0.888 0.793 0.580
Te 0.889 0.800 0.859
Te 0.374 0.892 0.018
Te 0.388 0.208 0.277
Te 0.398 0.214 0.555
Te 0.442 0.212 0.990
Te 0.900 0.089 0.821
Te 0.400 0.895 0.723
Te 0.897 0.798 0.148
Te 0.132 0.863 0.473
Te 0.609 0.816 0.394
F 0.095 0.548 0.389
F 0.897 0.415 0.850
F 0.602 0.425 0.484
F 0.594 0.455 0.977
F 0.226 0.458 0.979
F 0.230 0.467 0.749
F 0.095 0.554 0.157
F 0.593 0.462 0.748
F 0.725 0.582 0.650
F 0.432 0.658 0.797
F 0.220 0.403 0.215
F 0.104 0.583 0.651
F 0.723 0.607 0.920
F 0.222 0.425 0.484
F 0.433 0.648 0.073
F 0.912 0.396 0.603
F 0.930 0.351 0.337
F 0.600 0.405 0.217
F 0.416 0.611 0.532
F 0.732 0.542 0.387
F 0.728 0.555 0.159
F 0.399 0.594 0.286
F 0.100 0.605 0.919
F 0.904 0.364 0.062
Ce has 8 or 9 Te/F at 2.27–3.63 Å; Zn has 4 Te/F at 2.01–2.78 Å; Te–Te contacts of 2.72–2.82 Å.
Volume 21.73 Å³/atom. Energy +7.5 meV/atom.
By those neighbours, the Ce polyhedra share edges and faces with one another and form sheets; the Zn polyhedra share corners and edges with one another and form sheets. All the bonds between cations and anions together form a three-dimensional network.

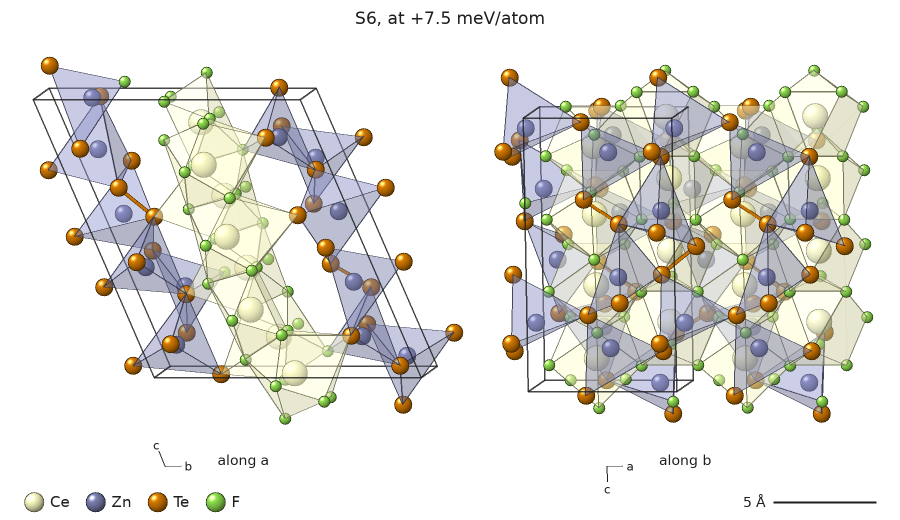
S6, at +7.5 meV/atom, seen along a (left) and along b (right), with its conventional cell outlined. Polyhedra are drawn round Ce and Zn.

S7, with 60 atoms in the cell that was calculated:
P1; a 7.273, b 13.178, c 14.827, α 113.3, β 90.2, γ 91.0
Ce 0.639 0.455 0.108
Ce 0.138 0.473 0.240
Ce 0.139 0.504 0.499
Ce 0.637 0.516 0.881
Ce 0.637 0.518 0.632
Ce 0.138 0.535 0.762
Ce 0.136 0.483 0.994
Ce 0.640 0.482 0.371
Zn 0.753 0.176 0.153
Zn 0.754 0.192 0.870
Zn 0.234 0.105 0.247
Zn 0.216 0.097 0.960
Zn 0.520 0.903 0.201
Zn 0.256 0.800 0.995
Zn 0.732 0.902 0.630
Zn 0.811 0.068 0.409
Zn 0.102 0.115 0.663
Zn 0.201 0.925 0.443
Zn 0.714 0.897 0.907
Zn 0.248 0.814 0.719
Te 0.410 0.792 0.307
Te 0.087 0.890 0.890
Te 0.903 0.858 0.329
Te 0.093 0.894 0.603
Te 0.579 0.096 0.701
Te 0.087 0.213 0.420
Te 0.105 0.201 0.140
Te 0.589 0.103 0.979
Te 0.600 0.792 0.726
Te 0.666 0.774 0.440
Te 0.611 0.791 0.016
Te 0.133 0.897 0.175
Te 0.598 0.116 0.283
Te 0.108 0.209 0.856
Te 0.321 0.136 0.524
Te 0.806 0.182 0.600
F 0.317 0.453 0.615
F 0.137 0.590 0.158
F 0.830 0.573 0.520
F 0.823 0.551 0.028
F 0.456 0.545 0.026
F 0.460 0.527 0.255
F 0.319 0.446 0.847
F 0.822 0.536 0.255
F 0.948 0.416 0.352
F 0.654 0.339 0.202
F 0.448 0.597 0.788
F 0.324 0.415 0.352
F 0.947 0.398 0.083
F 0.452 0.572 0.517
F 0.653 0.354 0.931
F 0.143 0.603 0.401
F 0.153 0.649 0.666
F 0.827 0.598 0.788
F 0.637 0.386 0.472
F 0.953 0.457 0.617
F 0.951 0.450 0.847
F 0.622 0.407 0.719
F 0.323 0.397 0.083
F 0.153 0.640 0.939
Ce has 8 or 9 Te/F at 2.26–3.56 Å; Zn has 4 Te/F at 2.07–2.84 Å; Te–Te contacts of 2.75–3.04 Å.
Volume 21.75 Å³/atom. Energy +8.5 meV/atom.
By those neighbours, the Ce polyhedra share edges and faces with one another and form sheets; the Zn polyhedra share corners and edges with one another and form sheets. All the bonds between cations and anions together form a three-dimensional network.

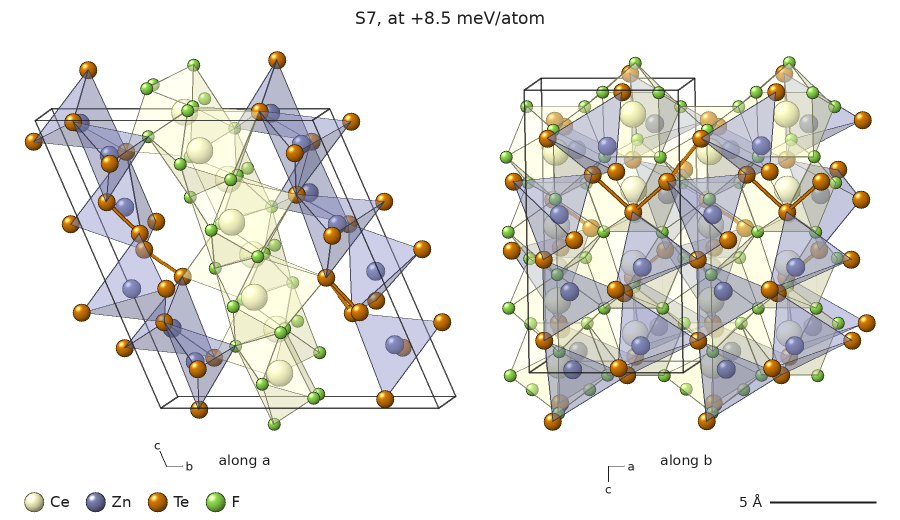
S7, at +8.5 meV/atom, seen along a (left) and along b (right), with its conventional cell outlined. Polyhedra are drawn round Ce and Zn.

S8, with 60 atoms in the cell that was calculated:
P1; a 7.266, b 13.247, c 14.753, α 114.4, β 90.4, γ 90.4
Ce 0.462 0.560 0.899
Ce 0.962 0.549 0.772
Ce 0.966 0.509 0.506
Ce 0.461 0.502 0.127
Ce 0.463 0.494 0.373
Ce 0.962 0.475 0.240
Ce 0.961 0.536 0.015
Ce 0.466 0.525 0.633
Zn 0.363 0.834 0.851
Zn 0.352 0.828 0.141
Zn 0.866 0.902 0.746
Zn 0.892 0.918 0.047
Zn 0.843 0.208 0.993
Zn 0.008 0.230 0.596
Zn 0.380 0.121 0.380
Zn 0.598 0.963 0.567
Zn 0.001 0.914 0.360
Zn 0.377 0.106 0.800
Zn 0.388 0.119 0.094
Zn 0.860 0.202 0.282
Te 0.762 0.158 0.684
Te 0.488 0.224 0.985
Te 0.294 0.240 0.707
Te 0.019 0.129 0.403
Te 0.531 0.924 0.309
Te 0.040 0.792 0.578
Te 0.008 0.818 0.863
Te 0.001 0.816 0.158
Te 0.508 0.223 0.277
Te 0.519 0.245 0.560
Te 0.014 0.127 0.107
Te 0.997 0.109 0.820
Te 0.504 0.904 0.721
Te 0.518 0.912 0.028
Te 0.313 0.877 0.442
Te 0.802 0.807 0.439
F 0.146 0.553 0.388
F 0.956 0.427 0.847
F 0.657 0.438 0.486
F 0.643 0.471 0.980
F 0.274 0.467 0.979
F 0.277 0.489 0.752
F 0.145 0.566 0.161
F 0.645 0.483 0.754
F 0.781 0.591 0.654
F 0.461 0.674 0.802
F 0.274 0.415 0.214
F 0.151 0.591 0.653
F 0.776 0.623 0.927
F 0.273 0.436 0.484
F 0.448 0.662 0.078
F 0.968 0.394 0.610
F 0.958 0.363 0.336
F 0.649 0.418 0.214
F 0.468 0.624 0.536
F 0.783 0.551 0.390
F 0.779 0.571 0.162
F 0.464 0.610 0.292
F 0.151 0.620 0.927
F 0.942 0.374 0.060
Ce has 8 or 9 Te/F at 2.27–3.49 Å; Zn has 4 Te/F at 2.06–2.78 Å; Te–Te contacts of 2.75–3.08 Å.
Volume 21.56 Å³/atom. Energy +9.9 meV/atom.
By those neighbours, the Ce polyhedra share edges and faces with one another and form sheets; the Zn polyhedra share corners with one another and form sheets. All the bonds between cations and anions together form a three-dimensional network.

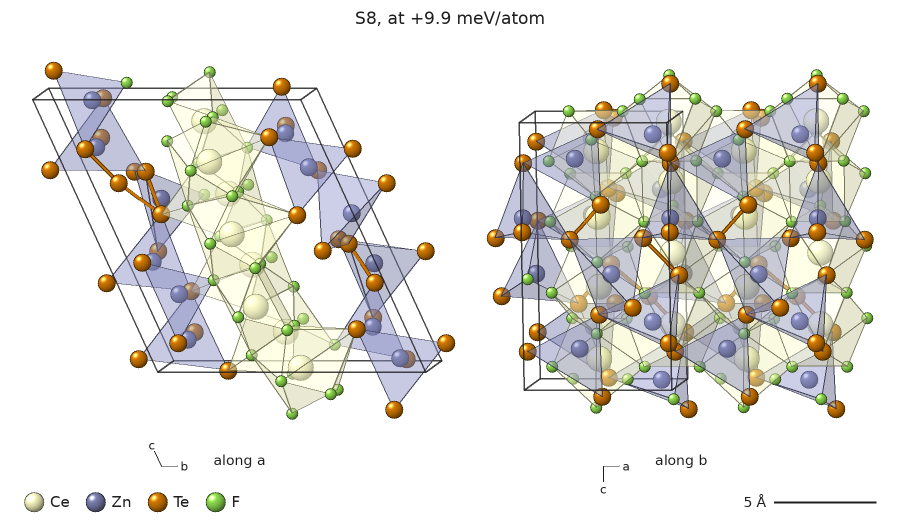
S8, at +9.9 meV/atom, seen along a (left) and along b (right), with its conventional cell outlined. Polyhedra are drawn round Ce and Zn.

S9, with 60 atoms in the cell that was calculated:
P1; a 7.289, b 13.126, c 14.846, α 113.1, β 90.1, γ 90.5
Ce 0.929 0.960 0.675
Ce 0.426 0.980 0.806
Ce 0.428 0.009 0.064
Ce 0.924 0.019 0.445
Ce 0.926 0.023 0.197
Ce 0.427 0.046 0.330
Ce 0.426 0.985 0.558
Ce 0.928 0.993 0.939
Zn 0.075 0.693 0.734
Zn 0.815 0.700 0.439
Zn 0.565 0.605 0.813
Zn 0.340 0.605 0.524
Zn 0.926 0.391 0.776
Zn 0.564 0.308 0.566
Zn 0.065 0.388 0.187
Zn 0.133 0.579 0.989
Zn 0.430 0.614 0.230
Zn 0.630 0.429 0.018
Zn 0.022 0.390 0.470
Zn 0.555 0.319 0.280
Te 0.628 0.313 0.829
Te 0.394 0.385 0.451
Te 0.152 0.358 0.907
Te 0.417 0.394 0.158
Te 0.463 0.712 0.422
Te 0.418 0.710 0.986
Te 0.427 0.707 0.710
Te 0.968 0.608 0.547
Te 0.905 0.296 0.291
Te 0.905 0.290 0.015
Te 0.914 0.291 0.583
Te 0.404 0.408 0.736
Te 0.920 0.610 0.847
Te 0.915 0.587 0.255
Te 0.661 0.646 0.102
Te 0.143 0.697 0.179
F 0.607 0.959 0.182
F 0.412 0.092 0.721
F 0.118 0.080 0.085
F 0.109 0.049 0.591
F 0.743 0.052 0.593
F 0.748 0.038 0.820
F 0.608 0.952 0.411
F 0.110 0.045 0.823
F 0.238 0.923 0.918
F 0.950 0.848 0.773
F 0.738 0.104 0.354
F 0.617 0.923 0.918
F 0.236 0.899 0.649
F 0.740 0.079 0.085
F 0.914 0.858 0.496
F 0.431 0.109 0.967
F 0.448 0.155 0.230
F 0.113 0.101 0.353
F 0.927 0.893 0.037
F 0.245 0.965 0.183
F 0.242 0.955 0.413
F 0.910 0.911 0.283
F 0.614 0.905 0.651
F 0.449 0.146 0.508
Ce has 8 or 9 Te/F at 2.27–3.63 Å; Zn has 4 Te/F at 2.04–2.77 Å; Te–Te contacts of 2.72–2.81 Å.
Volume 21.77 Å³/atom. Energy +10.2 meV/atom.
By those neighbours, the Ce polyhedra share edges and faces with one another and form sheets; the Zn polyhedra share corners and edges with one another and form sheets. All the bonds between cations and anions together form a three-dimensional network.

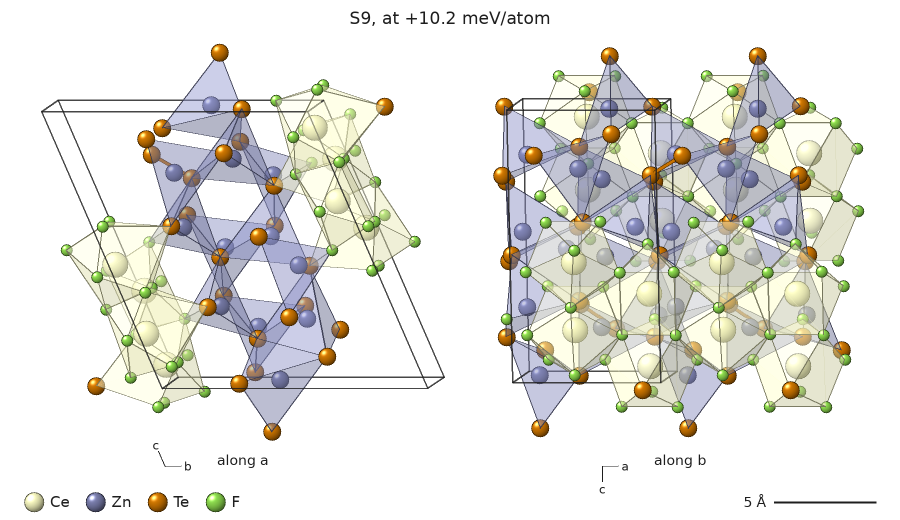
S9, at +10.2 meV/atom, seen along a (left) and along b (right), with its conventional cell outlined. Polyhedra are drawn round Ce and Zn.

S10, with 60 atoms in the cell that was calculated:
P1; a 7.253, b 13.259, c 14.797, α 66.2, β 89.8, γ 90.0
Ce 0.549 0.459 0.887
Ce 0.049 0.465 0.759
Ce 0.046 0.493 0.500
Ce 0.551 0.514 0.116
Ce 0.549 0.512 0.366
Ce 0.050 0.533 0.234
Ce 0.051 0.482 0.002
Ce 0.546 0.474 0.626
Zn 0.641 0.175 0.850
Zn 0.647 0.193 0.131
Zn 0.137 0.090 0.771
Zn 0.113 0.092 0.047
Zn 0.157 0.802 0.998
Zn 0.916 0.901 0.576
Zn 0.635 0.882 0.392
Zn 0.297 0.067 0.578
Zn 0.012 0.105 0.343
Zn 0.599 0.896 0.801
Zn 0.616 0.893 0.099
Zn 0.150 0.803 0.287
Te 0.211 0.859 0.685
Te 0.512 0.788 0.989
Te 0.690 0.767 0.709
Te 0.993 0.885 0.405
Te 0.457 0.068 0.288
Te 0.018 0.202 0.579
Te 0.995 0.195 0.865
Te 0.998 0.205 0.147
Te 0.505 0.785 0.282
Te 0.458 0.771 0.560
Te 0.991 0.885 0.112
Te 0.987 0.895 0.829
Te 0.494 0.102 0.725
Te 0.485 0.098 0.024
Te 0.785 0.106 0.491
Te 0.316 0.184 0.390
F 0.867 0.450 0.381
F 0.054 0.587 0.835
F 0.356 0.561 0.481
F 0.367 0.548 0.968
F 0.735 0.551 0.969
F 0.732 0.523 0.738
F 0.867 0.450 0.149
F 0.366 0.527 0.741
F 0.235 0.403 0.649
F 0.550 0.336 0.799
F 0.739 0.596 0.210
F 0.858 0.406 0.647
F 0.238 0.394 0.916
F 0.736 0.566 0.479
F 0.557 0.356 0.065
F 0.049 0.593 0.597
F 0.057 0.641 0.334
F 0.362 0.591 0.211
F 0.549 0.378 0.526
F 0.231 0.447 0.382
F 0.236 0.444 0.150
F 0.563 0.402 0.280
F 0.859 0.399 0.915
F 0.066 0.638 0.057
Ce has 8 or 9 Te/F at 2.27–3.55 Å; Zn has 4 Te/F at 2.06–2.84 Å; Te–Te contacts of 2.75–3.11 Å.
Volume 21.70 Å³/atom. Energy +10.6 meV/atom.
By those neighbours, the Ce polyhedra share edges and faces with one another and form sheets; the Zn polyhedra share corners and edges with one another and form sheets. All the bonds between cations and anions together form a three-dimensional network.

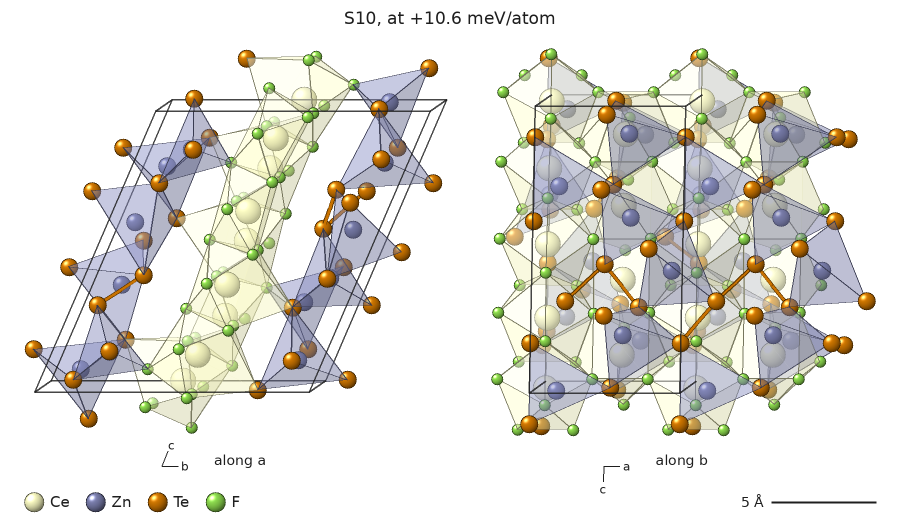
S10, at +10.6 meV/atom, seen along a (left) and along b (right), with its conventional cell outlined. Polyhedra are drawn round Ce and Zn.

S11, with 60 atoms in the cell that was calculated:
P1; a 7.129, b 13.356, c 15.250, α 64.2, β 89.3, γ 89.8
Ce 0.760 0.474 0.896
Ce 0.261 0.470 0.772
Ce 0.259 0.495 0.516
Ce 0.758 0.503 0.137
Ce 0.758 0.496 0.387
Ce 0.258 0.513 0.256
Ce 0.259 0.483 0.016
Ce 0.762 0.465 0.646
Zn 0.671 0.176 0.877
Zn 0.651 0.191 0.152
Zn 0.162 0.062 0.803
Zn 0.189 0.094 0.046
Zn 0.677 0.908 0.847
Zn 0.077 0.843 0.535
Zn 0.679 0.896 0.366
Zn 0.172 0.796 0.007
Zn 0.168 0.086 0.319
Zn 0.696 0.042 0.525
Zn 0.690 0.893 0.109
Zn 0.152 0.795 0.283
Te 0.487 0.173 0.565
Te 0.316 0.886 0.114
Te 0.545 0.829 0.637
Te 0.301 0.882 0.391
Te 0.787 0.094 0.334
Te 0.037 0.988 0.601
Te 0.307 0.195 0.866
Te 0.814 0.098 0.050
Te 0.794 0.775 0.286
Te 0.767 0.742 0.541
Te 0.808 0.781 0.019
Te 0.315 0.875 0.833
Te 0.812 0.110 0.753
Te 0.289 0.204 0.144
Te 0.830 0.781 0.769
Te 0.194 0.179 0.444
F 0.077 0.438 0.408
F 0.257 0.588 0.848
F 0.572 0.555 0.493
F 0.573 0.552 0.987
F 0.944 0.546 0.989
F 0.945 0.531 0.748
F 0.073 0.432 0.168
F 0.577 0.536 0.748
F 0.447 0.408 0.663
F 0.751 0.343 0.821
F 0.948 0.576 0.233
F 0.078 0.403 0.665
F 0.452 0.403 0.927
F 0.951 0.562 0.494
F 0.744 0.354 0.080
F 0.257 0.598 0.606
F 0.249 0.634 0.342
F 0.568 0.579 0.230
F 0.778 0.373 0.550
F 0.436 0.441 0.403
F 0.442 0.435 0.168
F 0.755 0.387 0.303
F 0.067 0.401 0.927
F 0.250 0.628 0.079
Ce has 8 or 9 Te/F at 2.29–3.37 Å; Zn has 3 or 4 Te/F at 2.06–2.81 Å; Te–Te contacts of 2.73–3.19 Å.
Volume 21.78 Å³/atom. Energy +11.5 meV/atom.
By those neighbours, the Ce polyhedra share edges and faces with one another and form sheets; the Zn polyhedra share corners with one another and form chains. All the bonds between cations and anions together form a three-dimensional network.

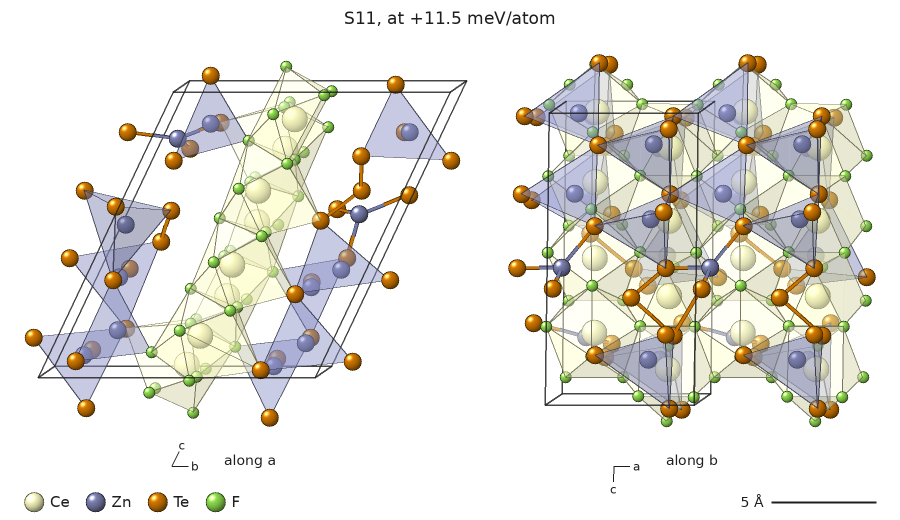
S11, at +11.5 meV/atom, seen along a (left) and along b (right), with its conventional cell outlined. Polyhedra are drawn round Ce and Zn where four to nine neighbours enclose it.

S12, with 60 atoms in the cell that was calculated:
P1; a 7.326, b 13.128, c 14.777, α 65.9, β 89.9, γ 89.7
Ce 0.593 0.543 0.114
Ce 0.095 0.529 0.240
Ce 0.094 0.496 0.506
Ce 0.591 0.488 0.885
Ce 0.592 0.477 0.640
Ce 0.092 0.463 0.770
Ce 0.094 0.521 0.997
Ce 0.595 0.505 0.380
Zn 0.199 0.194 0.016
Zn 0.470 0.813 0.877
Zn 0.480 0.817 0.166
Zn 0.022 0.897 0.968
Zn 0.540 0.099 0.227
Zn 0.189 0.220 0.428
Zn 0.680 0.096 0.644
Zn 0.978 0.892 0.262
Zn 0.128 0.911 0.647
Zn 0.688 0.943 0.450
Zn 0.655 0.103 0.926
Zn 0.194 0.184 0.730
Te 0.241 0.099 0.328
Te 0.546 0.208 0.033
Te 0.751 0.161 0.347
Te 0.040 0.120 0.604
Te 0.663 0.879 0.715
Te 0.155 0.778 0.429
Te 0.131 0.804 0.151
Te 0.648 0.881 0.995
Te 0.544 0.200 0.744
Te 0.542 0.226 0.469
Te 0.027 0.120 0.901
Te 0.006 0.118 0.179
Te 0.623 0.883 0.295
Te 0.126 0.804 0.850
Te 0.926 0.800 0.569
Te 0.425 0.852 0.581
F 0.910 0.535 0.622
F 0.092 0.409 0.163
F 0.400 0.421 0.529
F 0.106 0.362 0.949
F 0.407 0.452 0.034
F 0.777 0.461 0.261
F 0.776 0.454 0.031
F 0.411 0.457 0.260
F 0.282 0.570 0.358
F 0.578 0.651 0.214
F 0.780 0.400 0.798
F 0.909 0.571 0.358
F 0.280 0.604 0.088
F 0.788 0.419 0.528
F 0.276 0.556 0.849
F 0.105 0.377 0.402
F 0.107 0.349 0.675
F 0.404 0.403 0.797
F 0.596 0.605 0.476
F 0.275 0.542 0.624
F 0.574 0.644 0.937
F 0.597 0.594 0.720
F 0.906 0.605 0.087
F 0.909 0.553 0.852
Ce has 8 or 9 Te/F at 2.27–3.46 Å; Zn has 3 or 4 Te/F at 2.02–2.77 Å (uncounted ones from 2.15); Te–Te contacts of 2.72–2.77 Å.
Volume 21.62 Å³/atom. Energy +11.7 meV/atom.
By those neighbours, the Ce polyhedra share edges and faces with one another and form sheets; the Zn polyhedra share corners and edges with one another and form sheets. All the bonds between cations and anions together form a three-dimensional network.

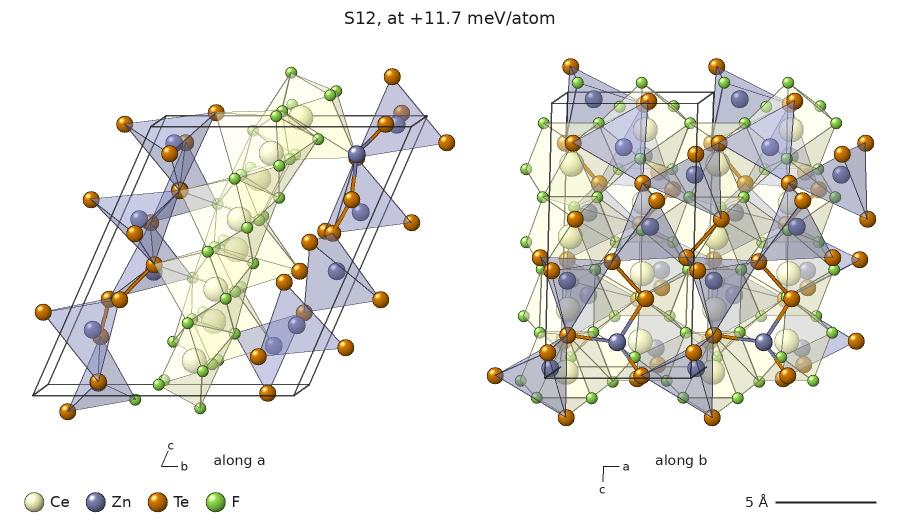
S12, at +11.7 meV/atom, seen along a (left) and along b (right), with its conventional cell outlined. Polyhedra are drawn round Ce and Zn where four to nine neighbours enclose it.

S13, with 60 atoms in the cell that was calculated:
P1; a 7.278, b 13.166, c 14.858, α 113.9, β 90.5, γ 91.1
Ce 0.920 0.037 0.327
Ce 0.419 0.014 0.194
Ce 0.419 0.985 0.936
Ce 0.920 0.989 0.560
Ce 0.920 0.981 0.806
Ce 0.420 0.966 0.675
Ce 0.420 0.015 0.443
Ce 0.919 0.999 0.061
Zn 0.027 0.314 0.287
Zn 0.026 0.310 0.571
Zn 0.506 0.408 0.199
Zn 0.491 0.398 0.466
Zn 0.858 0.622 0.227
Zn 0.524 0.695 0.431
Zn 0.016 0.614 0.819
Zn 0.968 0.440 0.027
Zn 0.536 0.435 0.727
Zn 0.474 0.505 0.961
Zn 0.991 0.601 0.524
Zn 0.532 0.687 0.715
Te 0.560 0.660 0.138
Te 0.365 0.604 0.541
Te 0.076 0.657 0.099
Te 0.381 0.617 0.844
Te 0.887 0.407 0.745
Te 0.453 0.271 0.011
Te 0.377 0.289 0.286
Te 0.864 0.392 0.458
Te 0.886 0.705 0.706
Te 0.841 0.718 0.985
Te 0.876 0.714 0.421
Te 0.343 0.597 0.262
Te 0.866 0.401 0.179
Te 0.381 0.291 0.572
Te 0.707 0.335 0.893
Te 0.218 0.338 0.901
F 0.604 0.042 0.822
F 0.411 0.903 0.281
F 0.106 0.917 0.912
F 0.100 0.948 0.412
F 0.734 0.952 0.412
F 0.735 0.956 0.182
F 0.607 0.058 0.593
F 0.098 0.953 0.179
F 0.232 0.069 0.082
F 0.932 0.149 0.231
F 0.729 0.907 0.650
F 0.611 0.071 0.084
F 0.233 0.095 0.351
F 0.726 0.918 0.912
F 0.937 0.145 0.505
F 0.415 0.884 0.032
F 0.429 0.846 0.764
F 0.106 0.904 0.648
F 0.924 0.106 0.969
F 0.242 0.039 0.822
F 0.240 0.053 0.591
F 0.930 0.098 0.725
F 0.609 0.097 0.351
F 0.430 0.859 0.497
Ce has 8 or 9 Te/F at 2.27–3.47 Å; Zn has 3 or 4 Te/F at 2.07–2.78 Å; Te–Te contacts of 2.74–3.03 Å.
Volume 21.69 Å³/atom. Energy +11.9 meV/atom.
By those neighbours, the Ce polyhedra share edges and faces with one another and form sheets; the Zn polyhedra share corners and edges with one another and form sheets. All the bonds between cations and anions together form a three-dimensional network.

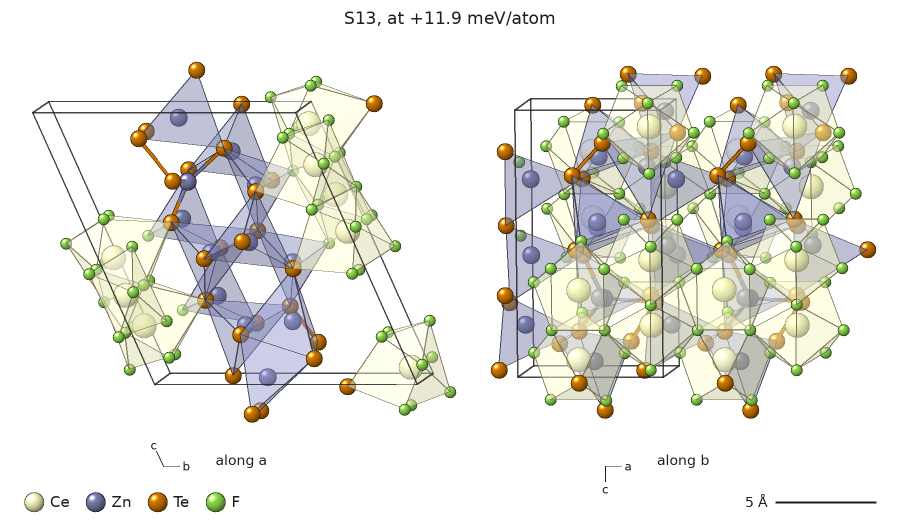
S13, at +11.9 meV/atom, seen along a (left) and along b (right), with its conventional cell outlined. Polyhedra are drawn round Ce and Zn where four to nine neighbours enclose it.

S14, with 60 atoms in the cell that was calculated:
P1; a 7.297, b 13.216, c 14.824, α 66.1, β 89.8, γ 89.9
Ce 0.568 0.457 0.892
Ce 0.069 0.474 0.761
Ce 0.068 0.502 0.503
Ce 0.570 0.513 0.121
Ce 0.570 0.515 0.370
Ce 0.069 0.531 0.239
Ce 0.071 0.482 0.006
Ce 0.567 0.486 0.628
Zn 0.449 0.179 0.849
Zn 0.445 0.190 0.131
Zn 0.957 0.107 0.757
Zn 0.986 0.099 0.043
Zn 0.603 0.893 0.803
Zn 0.186 0.797 0.995
Zn 0.670 0.897 0.393
Zn 0.373 0.071 0.596
Zn 0.098 0.096 0.345
Zn 0.950 0.927 0.571
Zn 0.492 0.905 0.103
Zn 0.948 0.802 0.282
Te 0.244 0.867 0.687
Te 0.120 0.896 0.115
Te 0.733 0.784 0.701
Te 0.046 0.880 0.416
Te 0.632 0.113 0.296
Te 0.106 0.214 0.584
Te 0.098 0.201 0.862
Te 0.617 0.108 0.021
Te 0.595 0.790 0.282
Te 0.493 0.783 0.557
Te 0.541 0.789 0.991
Te 0.011 0.891 0.831
Te 0.596 0.111 0.722
Te 0.095 0.205 0.150
Te 0.874 0.142 0.476
Te 0.382 0.174 0.403
F 0.888 0.450 0.388
F 0.069 0.592 0.841
F 0.378 0.570 0.480
F 0.385 0.551 0.972
F 0.752 0.547 0.975
F 0.750 0.527 0.744
F 0.888 0.447 0.153
F 0.386 0.537 0.745
F 0.258 0.417 0.650
F 0.549 0.341 0.798
F 0.761 0.594 0.213
F 0.880 0.414 0.650
F 0.257 0.399 0.918
F 0.758 0.571 0.482
F 0.550 0.355 0.069
F 0.065 0.602 0.599
F 0.057 0.645 0.333
F 0.382 0.593 0.215
F 0.568 0.385 0.532
F 0.251 0.454 0.385
F 0.256 0.445 0.155
F 0.581 0.403 0.285
F 0.882 0.398 0.918
F 0.083 0.639 0.061
Ce has 8 or 9 Te/F at 2.27–3.50 Å; Zn has 3 or 4 Te/F at 2.05–3.01 Å (uncounted ones from 2.14); Te–Te contacts of 2.74–3.15 Å.
Volume 21.78 Å³/atom. Energy +12.1 meV/atom.
By those neighbours, the Ce polyhedra share edges and faces with one another and form sheets; the Zn polyhedra share corners and edges with one another and form sheets. All the bonds between cations and anions together form a three-dimensional network.

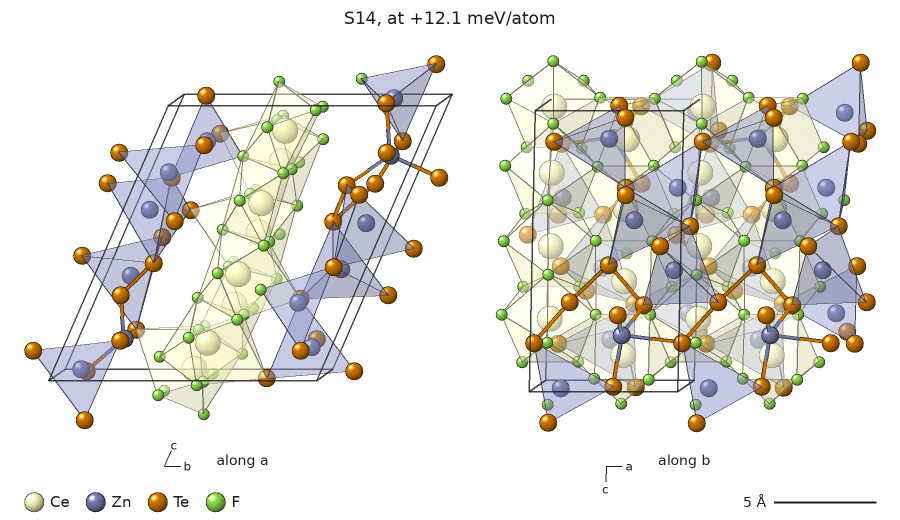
S14, at +12.1 meV/atom, seen along a (left) and along b (right), with its conventional cell outlined. Polyhedra are drawn round Ce and Zn where four to nine neighbours enclose it.

S15, with 60 atoms in the cell that was calculated:
P-1; a 7.291, b 13.031, c 14.639, α 108.7, β 90.0, γ 90.5
Ce 2i 0.251 0.558 0.830
Ce 2i 0.750 0.551 0.701
Ce 2i 0.749 0.474 0.435
Ce 2i 0.251 0.474 0.053
Zn 2i 0.629 0.197 0.942
Zn 2i 0.860 0.954 0.707
Zn 2i 0.824 0.895 0.969
Zn 2i 0.364 0.834 0.777
Zn 2i 0.277 0.126 0.720
Zn 2i 0.779 0.111 0.531
Te 2i 0.574 0.218 0.680
Te 2i 0.283 0.210 0.916
Te 2i 0.095 0.213 0.595
Te 2i 0.793 0.082 0.342
Te 2i 0.166 0.832 0.207
Te 2i 0.684 0.920 0.543
Te 2i 0.716 0.823 0.789
Te 2i 0.198 0.889 0.945
F 2i 0.933 0.510 0.312
F 2i 0.768 0.433 0.787
F 2i 0.433 0.413 0.430
F 2i 0.437 0.456 0.909
F 2i 0.067 0.460 0.913
F 2i 0.432 0.481 0.686
F 2i 0.274 0.672 0.724
F 2i 0.059 0.380 0.145
F 2i 0.936 0.587 0.571
F 2i 0.565 0.615 0.851
F 2i 0.274 0.638 0.000
F 2i 0.748 0.403 0.558
Ce has 8 or 9 Te/F at 2.27–3.39 Å; Zn has 3 or 4 Te/F at 2.10–2.78 Å (uncounted ones from 2.16); Te–Te contacts of 2.74 Å.
Volume 21.96 Å³/atom. Energy +12.2 meV/atom.
By those neighbours, the Ce polyhedra share edges and faces with one another and form sheets; the Zn polyhedra share corners and edges with one another and form sheets. All the bonds between cations and anions together form a three-dimensional network.

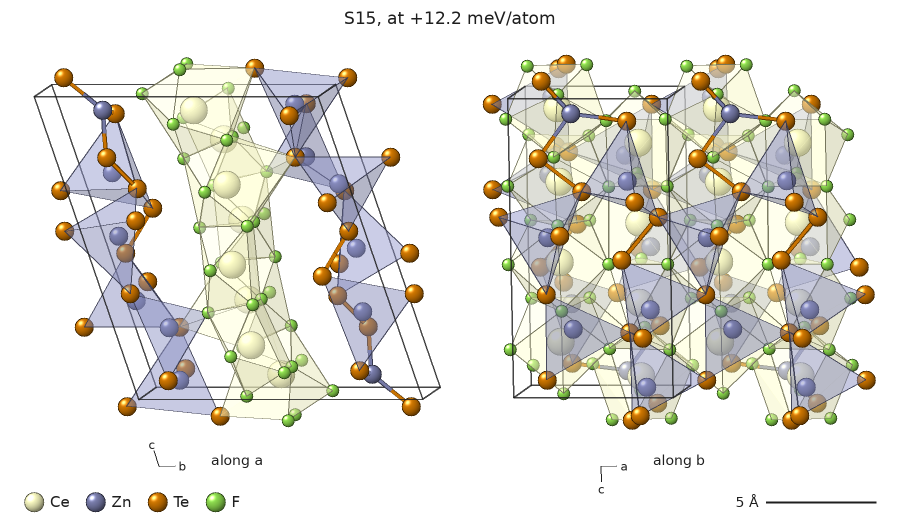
S15, at +12.2 meV/atom, seen along a (left) and along b (right), with its conventional cell outlined. Polyhedra are drawn round Ce and Zn where four to nine neighbours enclose it.

S16, with 60 atoms in the cell that was calculated:
P1; a 7.220, b 13.206, c 14.883, α 65.5, β 89.7, γ 89.3
Ce 0.084 0.011 0.680
Ce 0.585 0.026 0.799
Ce 0.586 0.006 0.057
Ce 0.086 0.966 0.446
Ce 0.087 0.975 0.195
Ce 0.584 0.949 0.328
Ce 0.584 0.998 0.561
Ce 0.083 0.034 0.924
Zn 0.973 0.315 0.694
Zn 0.966 0.290 0.425
Zn 0.493 0.403 0.788
Zn 0.503 0.397 0.504
Zn 0.978 0.594 0.736
Zn 0.464 0.680 0.576
Zn 0.088 0.606 0.128
Zn 0.991 0.306 0.997
Zn 0.588 0.388 0.207
Zn 0.425 0.595 0.913
Zn 0.997 0.598 0.440
Zn 0.453 0.685 0.285
Te 0.122 0.715 0.817
Te 0.623 0.604 0.455
Te 0.876 0.656 0.974
Te 0.633 0.597 0.180
Te 0.136 0.388 0.251
Te 0.620 0.279 0.967
Te 0.617 0.299 0.687
Te 0.129 0.391 0.521
Te 0.101 0.702 0.257
Te 0.388 0.699 0.030
Te 0.106 0.691 0.556
Te 0.611 0.603 0.752
Te 0.122 0.389 0.816
Te 0.610 0.280 0.407
Te 0.396 0.384 0.051
Te 0.891 0.296 0.168
F 0.402 0.045 0.179
F 0.583 0.897 0.730
F 0.904 0.941 0.072
F 0.898 0.926 0.595
F 0.271 0.930 0.592
F 0.269 0.961 0.829
F 0.400 0.037 0.412
F 0.904 0.961 0.828
F 0.776 0.102 0.904
F 0.073 0.153 0.749
F 0.276 0.887 0.348
F 0.396 0.094 0.904
F 0.775 0.083 0.646
F 0.270 0.945 0.070
F 0.064 0.124 0.498
F 0.610 0.910 0.963
F 0.564 0.848 0.223
F 0.900 0.891 0.347
F 0.070 0.137 0.032
F 0.767 0.038 0.181
F 0.768 0.031 0.414
F 0.103 0.080 0.284
F 0.390 0.085 0.645
F 0.567 0.842 0.507
Ce has 8 or 9 Te/F at 2.25–3.59 Å; Zn has 3 or 4 Te/F at 2.07–2.76 Å (uncounted ones from 2.13); Te–Te contacts of 2.72–2.77 Å.
Volume 21.52 Å³/atom. Energy +12.8 meV/atom.
By those neighbours, the Ce polyhedra share edges and faces with one another and form sheets; the Zn polyhedra share corners with one another and form sheets. All the bonds between cations and anions together form a three-dimensional network.

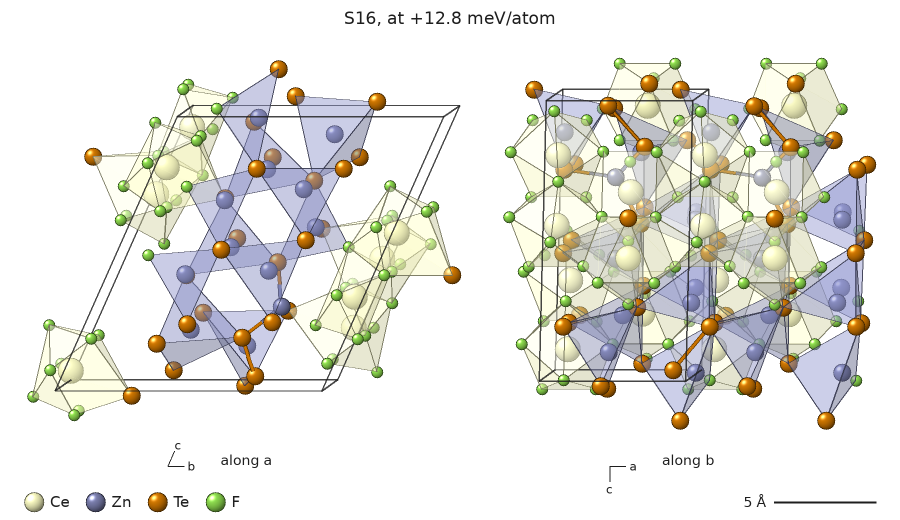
S16, at +12.8 meV/atom, seen along a (left) and along b (right), with its conventional cell outlined. Polyhedra are drawn round Ce and Zn where four to nine neighbours enclose it.

S17, with 60 atoms in the cell that was calculated:
P1; a 7.272, b 13.221, c 14.792, α 113.3, β 90.0, γ 91.1
Ce 0.406 0.534 0.888
Ce 0.906 0.528 0.761
Ce 0.906 0.497 0.503
Ce 0.406 0.487 0.123
Ce 0.404 0.482 0.370
Ce 0.906 0.460 0.237
Ce 0.906 0.518 0.007
Ce 0.407 0.529 0.632
Zn 0.536 0.827 0.851
Zn 0.535 0.805 0.131
Zn 0.041 0.877 0.743
Zn 0.001 0.904 0.042
Zn 0.317 0.110 0.826
Zn 0.771 0.205 0.990
Zn 0.527 0.113 0.404
Zn 0.639 0.936 0.593
Zn 0.896 0.886 0.337
Zn 0.096 0.054 0.539
Zn 0.503 0.098 0.119
Zn 0.028 0.190 0.288
Te 0.417 0.259 0.767
Te 0.874 0.108 0.111
Te 0.826 0.125 0.661
Te 0.884 0.105 0.404
Te 0.381 0.911 0.306
Te 0.886 0.779 0.573
Te 0.888 0.800 0.860
Te 0.372 0.896 0.024
Te 0.384 0.210 0.296
Te 0.335 0.215 0.572
Te 0.419 0.211 0.009
Te 0.943 0.094 0.825
Te 0.404 0.904 0.725
Te 0.889 0.791 0.143
Te 0.130 0.838 0.456
Te 0.602 0.819 0.403
F 0.088 0.546 0.385
F 0.904 0.410 0.842
F 0.590 0.432 0.487
F 0.590 0.450 0.977
F 0.220 0.454 0.980
F 0.222 0.477 0.742
F 0.088 0.549 0.155
F 0.587 0.470 0.738
F 0.723 0.591 0.649
F 0.429 0.666 0.802
F 0.214 0.401 0.215
F 0.095 0.592 0.650
F 0.718 0.598 0.915
F 0.216 0.434 0.486
F 0.428 0.644 0.069
F 0.902 0.400 0.601
F 0.922 0.348 0.336
F 0.590 0.403 0.216
F 0.413 0.621 0.528
F 0.726 0.539 0.383
F 0.724 0.552 0.157
F 0.397 0.595 0.285
F 0.099 0.601 0.917
F 0.887 0.358 0.057
Ce has 8 or 9 Te/F at 2.26–3.46 Å; Zn has 4 Te/F at 2.03–2.81 Å; Te–Te contacts of 2.75–2.78 Å.
Volume 21.77 Å³/atom. Energy +12.8 meV/atom.
By those neighbours, the Ce polyhedra share edges and faces with one another and form sheets; the Zn polyhedra share corners and edges with one another and form sheets. All the bonds between cations and anions together form a three-dimensional network.

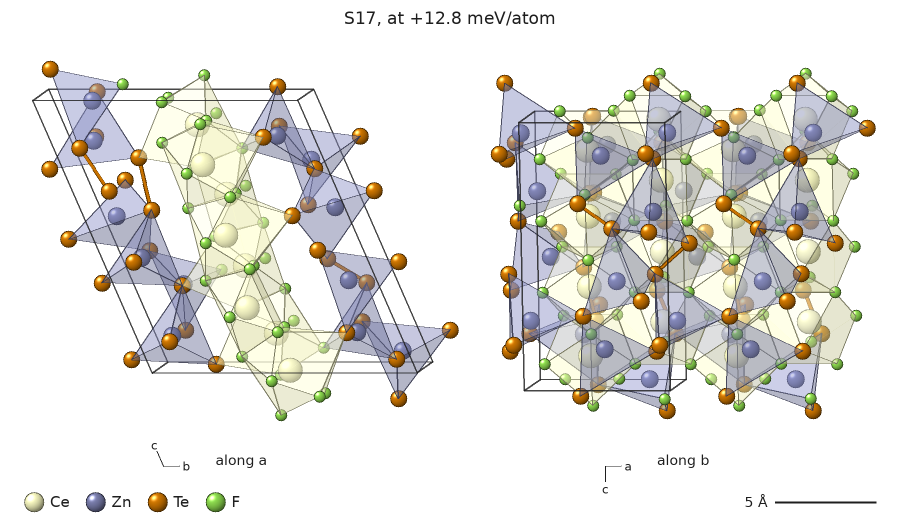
S17, at +12.8 meV/atom, seen along a (left) and along b (right), with its conventional cell outlined. Polyhedra are drawn round Ce and Zn.

S18, with 60 atoms in the cell that was calculated:
P1; a 7.271, b 13.194, c 14.856, α 113.7, β 90.1, γ 90.6
Ce 0.630 0.457 0.106
Ce 0.128 0.474 0.237
Ce 0.129 0.502 0.495
Ce 0.628 0.511 0.876
Ce 0.628 0.516 0.628
Ce 0.129 0.526 0.757
Ce 0.128 0.480 0.991
Ce 0.630 0.484 0.370
Zn 0.746 0.177 0.151
Zn 0.749 0.188 0.870
Zn 0.230 0.111 0.246
Zn 0.209 0.095 0.956
Zn 0.514 0.900 0.196
Zn 0.249 0.793 0.987
Zn 0.515 0.902 0.612
Zn 0.805 0.070 0.404
Zn 0.090 0.095 0.656
Zn 0.222 0.928 0.431
Zn 0.704 0.896 0.902
Zn 0.247 0.803 0.720
Te 0.433 0.784 0.302
Te 0.079 0.889 0.888
Te 0.921 0.865 0.321
Te 0.138 0.879 0.587
Te 0.554 0.118 0.707
Te 0.077 0.215 0.417
Te 0.097 0.202 0.137
Te 0.581 0.102 0.978
Te 0.603 0.792 0.719
Te 0.681 0.785 0.445
Te 0.603 0.788 0.010
Te 0.129 0.901 0.170
Te 0.592 0.113 0.278
Te 0.099 0.202 0.851
Te 0.312 0.141 0.523
Te 0.807 0.174 0.598
F 0.944 0.454 0.612
F 0.130 0.590 0.155
F 0.133 0.603 0.399
F 0.815 0.550 0.024
F 0.447 0.545 0.022
F 0.450 0.526 0.253
F 0.311 0.441 0.843
F 0.812 0.539 0.254
F 0.938 0.416 0.348
F 0.648 0.341 0.200
F 0.437 0.592 0.784
F 0.316 0.414 0.349
F 0.939 0.399 0.081
F 0.309 0.449 0.609
F 0.647 0.354 0.930
F 0.441 0.572 0.516
F 0.143 0.644 0.665
F 0.818 0.593 0.784
F 0.628 0.385 0.467
F 0.821 0.571 0.517
F 0.942 0.445 0.843
F 0.616 0.403 0.713
F 0.316 0.397 0.080
F 0.144 0.635 0.934
Ce has 8 or 9 Te/F at 2.27–3.51 Å; Zn has 3 or 4 Te/F at 2.05–2.83 Å (uncounted ones from 2.14); Te–Te contacts of 2.74–3.01 Å.
Volume 21.74 Å³/atom. Energy +12.9 meV/atom.
By those neighbours, the Ce polyhedra share edges and faces with one another and form sheets; the Zn polyhedra share corners and edges with one another and form sheets. All the bonds between cations and anions together form a three-dimensional network.

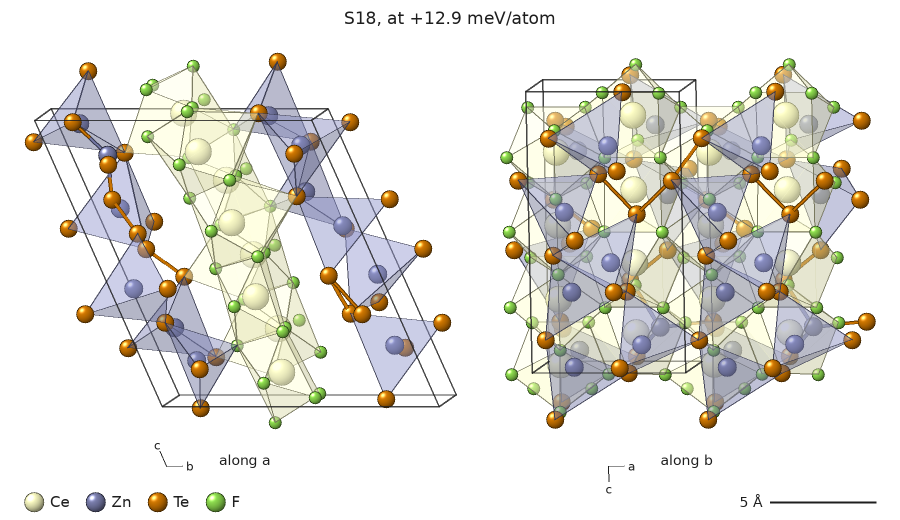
S18, at +12.9 meV/atom, seen along a (left) and along b (right), with its conventional cell outlined. Polyhedra are drawn round Ce and Zn where four to nine neighbours enclose it.

S19, with 60 atoms in the cell that was calculated:
P1; a 7.313, b 13.094, c 14.812, α 66.0, β 89.9, γ 89.7
Ce 0.592 0.457 0.887
Ce 0.093 0.471 0.761
Ce 0.093 0.505 0.496
Ce 0.591 0.508 0.118
Ce 0.591 0.523 0.362
Ce 0.091 0.534 0.232
Ce 0.094 0.478 0.005
Ce 0.593 0.503 0.619
Zn 0.204 0.803 0.986
Zn 0.474 0.186 0.123
Zn 0.485 0.186 0.832
Zn 0.027 0.104 0.030
Zn 0.565 0.896 0.783
Zn 0.094 0.785 0.583
Zn 0.684 0.901 0.360
Zn 0.989 0.106 0.737
Zn 0.132 0.089 0.352
Zn 0.690 0.062 0.547
Zn 0.663 0.897 0.077
Zn 0.202 0.813 0.270
Te 0.268 0.876 0.684
Te 0.554 0.787 0.974
Te 0.761 0.841 0.646
Te 0.044 0.881 0.393
Te 0.667 0.121 0.283
Te 0.160 0.220 0.570
Te 0.135 0.197 0.847
Te 0.652 0.119 0.003
Te 0.552 0.800 0.258
Te 0.525 0.785 0.530
Te 0.034 0.881 0.100
Te 0.022 0.883 0.821
Te 0.630 0.112 0.707
Te 0.129 0.196 0.149
Te 0.930 0.202 0.430
Te 0.428 0.150 0.416
F 0.910 0.465 0.380
F 0.086 0.591 0.839
F 0.396 0.582 0.471
F 0.107 0.636 0.054
F 0.406 0.548 0.968
F 0.775 0.542 0.740
F 0.775 0.544 0.971
F 0.408 0.544 0.742
F 0.281 0.434 0.642
F 0.579 0.351 0.784
F 0.779 0.597 0.205
F 0.907 0.431 0.643
F 0.281 0.396 0.913
F 0.786 0.584 0.472
F 0.277 0.441 0.153
F 0.089 0.625 0.601
F 0.107 0.650 0.326
F 0.402 0.595 0.205
F 0.596 0.397 0.527
F 0.275 0.457 0.379
F 0.575 0.354 0.063
F 0.599 0.404 0.283
F 0.906 0.394 0.913
F 0.910 0.444 0.150
Ce has 8 or 9 Te/F at 2.27–3.48 Å; Zn has 3 or 4 Te/F at 2.01–2.81 Å (uncounted ones from 2.15); Te–Te contacts of 2.73–2.77 Å.
Volume 21.59 Å³/atom. Energy +13.0 meV/atom.
By those neighbours, the Ce polyhedra share edges and faces with one another and form sheets; the Zn polyhedra share corners and edges with one another and form sheets. All the bonds between cations and anions together form a three-dimensional network.

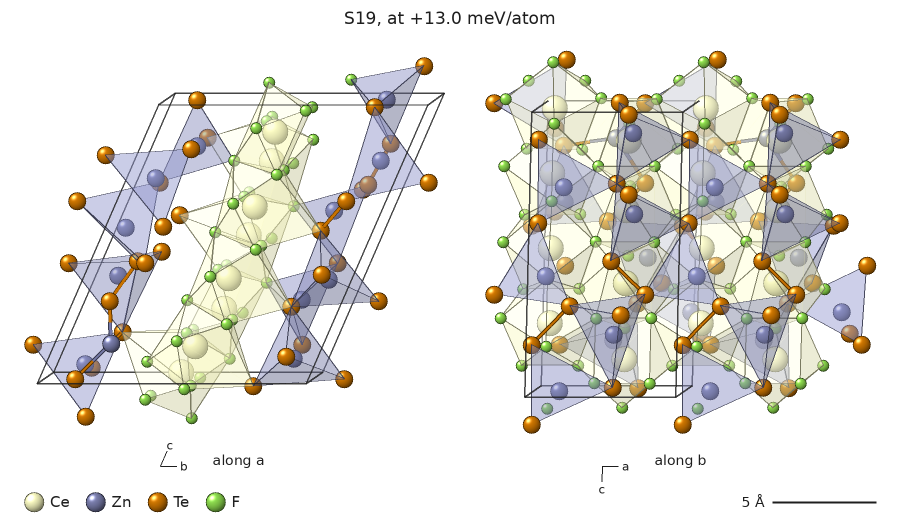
S19, at +13.0 meV/atom, seen along a (left) and along b (right), with its conventional cell outlined. Polyhedra are drawn round Ce and Zn where four to nine neighbours enclose it.

The lowest state's formation energy from the elements is -2.451 eV per atom. It lies at +133.6 meV/atom against the lowest mixture of the competing phases that were tried.
